# Local structure and the atoms' vibrations: Dy3V3Pb2F32, polymorph S1

The nominal charges in Dy3V3Pb2F32 are Dy +3, V +5, Pb +4 and F -1.

The phonons here are calculated in the learned interatomic potential that was used for the structure search.

Total scattering and X-ray absorption fine structure see distances between atoms, blurred by vibration. Neighbours tend to move together, so the blur is less than their separate motions would give. For two atoms joined by the unit vector d, the mean square relative displacement is σ² = d·U₁·d + d·U₂·d − 2⟨(d·u₁)(d·u₂)⟩, where U is an atom's own mean square displacement and the last term is summed over all the phonons with their phases.

Polymorph S1's values are those of ordering F2-1 (P1, 40 atoms) alone. It stands for 100% of the weight at 300 K, which is its own and that of any other orderings that weren't calculated and are assigned to it. It is periodic, so disorder among the sites isn't included. In DFT S1 relaxes to the same structure as F2-1, so their shares are added.

## Polymorph S1

The phonons are the learned potential's, from a supercell of 2640 atoms and a mesh of 12×8×4 wave vectors. Distances are those of its static structure, with no thermal expansion.

### Near contacts

Each row is a set of contacts that symmetry makes equal, in the first shell of its two elements. Two elements are listed if their shortest distance is within 1.25 times the larger of their nearest-neighbour distances. A shell ends at the widest gap in their distances that begins within 1.35 times the shortest. σ² is in Å². The last column is the share of the two atoms' separate motion at 300 K that their moving together removes.

| Pair | Length (Å) | In the primitive cell | σ² at 20 K | σ² at 100 K | σ² at 200 K | σ² at 300 K | σ² at 450 K | σ² at 600 K | Correlation |
| --- | --- | --- | --- | --- | --- | --- | --- | --- | --- |
| V–F | 1.694 | 1 | 0.0016 | 0.0016 | 0.0016 | 0.0017 | 0.0019 | 0.0022 | 92% |
| V–F | 1.694 | 1 | 0.0016 | 0.0016 | 0.0016 | 0.0017 | 0.0019 | 0.0022 | 94% |
| V–F | 1.696 | 1 | 0.0016 | 0.0016 | 0.0016 | 0.0017 | 0.0019 | 0.0022 | 94% |
| V–F | 1.699 | 1 | 0.0016 | 0.0016 | 0.0016 | 0.0017 | 0.0019 | 0.0023 | 92% |
| V–F | 1.701 | 1 | 0.0016 | 0.0016 | 0.0016 | 0.0017 | 0.0019 | 0.0022 | 93% |
| V–F | 1.702 | 1 | 0.0016 | 0.0016 | 0.0016 | 0.0017 | 0.0019 | 0.0023 | 94% |
| V–F | 1.702 | 1 | 0.0016 | 0.0016 | 0.0016 | 0.0017 | 0.0019 | 0.0022 | 91% |
| V–F | 1.727 | 1 | 0.0017 | 0.0017 | 0.0017 | 0.0018 | 0.0021 | 0.0025 | 95% |
| V–F | 1.732 | 1 | 0.0017 | 0.0017 | 0.0017 | 0.0018 | 0.0021 | 0.0025 | 95% |
| V–F | 1.741 | 1 | 0.0018 | 0.0019 | 0.0020 | 0.0022 | 0.0027 | 0.0033 | 92% |
| V–F | 1.832 | 1 | 0.0022 | 0.0023 | 0.0025 | 0.0028 | 0.0036 | 0.0044 | 86% |
| V–F | 1.835 | 1 | 0.0023 | 0.0024 | 0.0026 | 0.0030 | 0.0037 | 0.0046 | 89% |
| V–F | 1.861 | 1 | 0.0025 | 0.0025 | 0.0027 | 0.0032 | 0.0041 | 0.0051 | 84% |
| V–F | 1.879 | 1 | 0.0025 | 0.0025 | 0.0027 | 0.0032 | 0.0041 | 0.0051 | 85% |
| V–F | 1.888 | 1 | 0.0026 | 0.0026 | 0.0029 | 0.0035 | 0.0045 | 0.0056 | 87% |
| V–F | 1.913 | 1 | 0.0029 | 0.0031 | 0.0036 | 0.0045 | 0.0061 | 0.0077 | 82% |
| V–F | 1.928 | 1 | 0.0028 | 0.0029 | 0.0032 | 0.0039 | 0.0051 | 0.0065 | 82% |
| V–F | 1.956 | 1 | 0.0030 | 0.0031 | 0.0036 | 0.0044 | 0.0059 | 0.0075 | 83% |
| Dy–F | 2.153 | 1 | 0.0025 | 0.0026 | 0.0030 | 0.0037 | 0.0050 | 0.0064 | 82% |
| Dy–F | 2.194 | 1 | 0.0025 | 0.0027 | 0.0033 | 0.0042 | 0.0057 | 0.0073 | 76% |
| Dy–F | 2.200 | 1 | 0.0025 | 0.0027 | 0.0034 | 0.0044 | 0.0060 | 0.0077 | 70% |
| Dy–F | 2.202 | 1 | 0.0026 | 0.0028 | 0.0034 | 0.0043 | 0.0059 | 0.0076 | 76% |
| Dy–F | 2.209 | 1 | 0.0025 | 0.0027 | 0.0034 | 0.0044 | 0.0060 | 0.0077 | 78% |
| Dy–F | 2.210 | 1 | 0.0026 | 0.0028 | 0.0034 | 0.0043 | 0.0059 | 0.0076 | 77% |
| Dy–F | 2.219 | 1 | 0.0028 | 0.0030 | 0.0038 | 0.0049 | 0.0068 | 0.0087 | 75% |
| Dy–F | 2.226 | 1 | 0.0028 | 0.0031 | 0.0039 | 0.0050 | 0.0068 | 0.0088 | 78% |
| Dy–F | 2.227 | 1 | 0.0030 | 0.0032 | 0.0041 | 0.0053 | 0.0073 | 0.0095 | 70% |
| Dy–F | 2.235 | 1 | 0.0029 | 0.0031 | 0.0040 | 0.0052 | 0.0072 | 0.0093 | 76% |
| Dy–F | 2.238 | 1 | 0.0028 | 0.0030 | 0.0038 | 0.0049 | 0.0067 | 0.0086 | 79% |
| Dy–F | 2.238 | 1 | 0.0027 | 0.0030 | 0.0038 | 0.0050 | 0.0069 | 0.0088 | 68% |
| Dy–F | 2.246 | 1 | 0.0028 | 0.0032 | 0.0043 | 0.0057 | 0.0079 | 0.0102 | 76% |
| Dy–F | 2.259 | 1 | 0.0028 | 0.0031 | 0.0039 | 0.0051 | 0.0071 | 0.0091 | 70% |
| Dy–F | 2.260 | 1 | 0.0030 | 0.0032 | 0.0042 | 0.0054 | 0.0075 | 0.0097 | 74% |
| Dy–F | 2.265 | 1 | 0.0030 | 0.0032 | 0.0041 | 0.0054 | 0.0074 | 0.0096 | 76% |
| Dy–F | 2.306 | 1 | 0.0032 | 0.0037 | 0.0050 | 0.0067 | 0.0095 | 0.0124 | 69% |
| Dy–F | 2.312 | 1 | 0.0030 | 0.0036 | 0.0051 | 0.0069 | 0.0097 | 0.0127 | 66% |
| Dy–F | 2.318 | 1 | 0.0034 | 0.0041 | 0.0058 | 0.0078 | 0.0111 | 0.0145 | 65% |
| Dy–F | 2.324 | 1 | 0.0035 | 0.0040 | 0.0056 | 0.0075 | 0.0106 | 0.0139 | 59% |
| Dy–F | 2.337 | 1 | 0.0033 | 0.0043 | 0.0065 | 0.0090 | 0.0128 | 0.0168 | 62% |
| Dy–F | 2.527 | 1 | 0.0060 | 0.0096 | 0.0162 | 0.0234 | 0.0345 | 0.0457 | 13% |
| Dy–F | 2.558 | 1 | 0.0060 | 0.0097 | 0.0165 | 0.0239 | 0.0352 | 0.0466 | 11% |
| Dy–F | 2.848 | 1 | 0.0064 | 0.0139 | 0.0252 | 0.0370 | 0.0549 | 0.0729 | −12% |
| Pb–F | 1.962 | 1 | 0.0017 | 0.0017 | 0.0017 | 0.0019 | 0.0023 | 0.0028 | 91% |
| Pb–F | 2.043 | 1 | 0.0020 | 0.0020 | 0.0022 | 0.0026 | 0.0033 | 0.0042 | 82% |
| Pb–F | 2.043 | 1 | 0.0020 | 0.0020 | 0.0022 | 0.0026 | 0.0034 | 0.0042 | 85% |
| Pb–F | 2.069 | 1 | 0.0021 | 0.0022 | 0.0025 | 0.0030 | 0.0039 | 0.0049 | 81% |
| Pb–F | 2.071 | 1 | 0.0021 | 0.0022 | 0.0025 | 0.0030 | 0.0039 | 0.0049 | 85% |
| Pb–F | 2.076 | 1 | 0.0021 | 0.0022 | 0.0024 | 0.0029 | 0.0038 | 0.0048 | 80% |
| Pb–F | 2.077 | 1 | 0.0021 | 0.0022 | 0.0024 | 0.0029 | 0.0038 | 0.0048 | 79% |
| Pb–F | 2.079 | 1 | 0.0023 | 0.0024 | 0.0027 | 0.0033 | 0.0044 | 0.0056 | 86% |
| Pb–F | 2.080 | 1 | 0.0022 | 0.0023 | 0.0026 | 0.0031 | 0.0040 | 0.0051 | 84% |
| Pb–F | 2.093 | 1 | 0.0023 | 0.0024 | 0.0028 | 0.0034 | 0.0045 | 0.0057 | 82% |
| Pb–F | 2.112 | 1 | 0.0024 | 0.0025 | 0.0029 | 0.0035 | 0.0047 | 0.0060 | 82% |
| Pb–F | 2.185 | 1 | 0.0029 | 0.0035 | 0.0049 | 0.0065 | 0.0092 | 0.0119 | 73% |
| Pb–F | 2.282 | 1 | 0.0043 | 0.0060 | 0.0093 | 0.0131 | 0.0191 | 0.0251 | 39% |
| Pb–F | 2.383 | 1 | 0.0052 | 0.0087 | 0.0147 | 0.0212 | 0.0313 | 0.0414 | 21% |

Where a shell is narrow, a measurement sees its thermal σ² and the static variance of its lengths added together. By kind, and split at any gap of over 0.2 Å, these are:

| Pair | Contacts in the primitive cell | Mean length (Å) | Static variance (Å²) | Thermal σ² at 20 K (Å²) | At 300 K | Range of lengths (Å) | Range of σ² at 300 K |
| --- | --- | --- | --- | --- | --- | --- | --- |
| V–F | 18 | 1.788 | 0.0087 | 0.0021 | 0.0026 | 1.694 to 1.956 | 0.0017 to 0.0045 |
| Dy–F from 2.15 Å | 23 | 2.272 | 0.0091 | 0.0031 | 0.0071 | 2.153 to 2.558 | 0.0037 to 0.0239 |
| Dy–F from 2.85 Å | 1 | 2.848 | 0.0000 | 0.0064 | 0.0370 | 2.848 to 2.848 | 0.0370 to 0.0370 |
| Pb–F | 14 | 2.111 | 0.0106 | 0.0025 | 0.0052 | 1.962 to 2.383 | 0.0019 to 0.0212 |

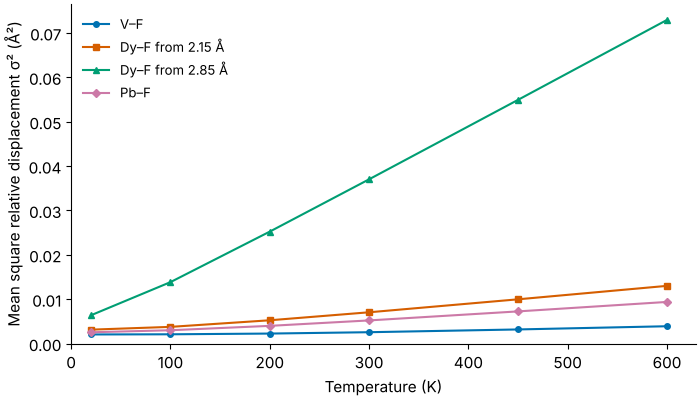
The mean σ² of each kind of near contact in S1. A stiff bond has a small value that rises slowly.

### Pair distribution

Every pair within 13.5 Å adds a Gaussian of variance σ² at its distance. With ρᵢⱼ(r) the pairs of two elements per Å and per atom, each counted from both of its atoms, ρ the atoms per Å³ and w an element's weight, G(r) = Σ wᵢ·wⱼ·ρᵢⱼ(r)/(⟨w⟩²·r) − 4πr·ρ. Here ρ = 1/13.317. For X-rays w is taken as the atomic number, and for neutrons it is the natural element's scattering length in pymatgen's table. That length is negative for V, whose pairs with the other elements give negative peaks. At 300 K, in 1/Å²:

| r (Å) | X-rays | neutrons |
| --- | --- | --- |
| 1.20 | −1.13 | −1.13 |
| 1.30 | −1.23 | −1.23 |
| 1.40 | −1.32 | −1.32 |
| 1.50 | −1.42 | −1.42 |
| 1.60 | −1.43 | −1.52 |
| 1.70 | 0.08 | −1.75 |
| 1.80 | −1.07 | −1.75 |
| 1.90 | −0.85 | −1.71 |
| 2.00 | 0.52 | −0.56 |
| 2.10 | 2.59 | 1.49 |
| 2.20 | 2.56 | 3.55 |
| 2.30 | 1.28 | 2.39 |
| 2.40 | −0.57 | 0.90 |
| 2.50 | −0.82 | 1.78 |
| 2.60 | −1.02 | 1.75 |
| 2.70 | −1.39 | 0.93 |
| 2.80 | −1.67 | 0.33 |
| 2.90 | −1.93 | −0.24 |
| 3.00 | −2.18 | −0.85 |
| 3.10 | −2.35 | −1.32 |
| 3.20 | −2.39 | −1.58 |
| 3.30 | −2.31 | −1.68 |
| 3.40 | −2.15 | −1.61 |
| 3.50 | −1.95 | −1.35 |
| 3.60 | −1.55 | −1.10 |
| 3.70 | −0.06 | −0.88 |
| 3.80 | 1.15 | −0.45 |
| 3.90 | 2.25 | 0.12 |
| 4.00 | 5.74 | 1.17 |
| 4.10 | 7.08 | 1.93 |
| 4.20 | 5.87 | 2.02 |
| 4.30 | 2.38 | 1.05 |
| 4.40 | 0.96 | 0.52 |
| 4.50 | 0.27 | 0.47 |
| 4.60 | −0.04 | 0.67 |
| 4.70 | −0.22 | 0.74 |
| 4.80 | −0.28 | 0.61 |
| 4.90 | 0.26 | 0.65 |
| 5.00 | 1.47 | 1.02 |
| 5.10 | 2.18 | 1.29 |
| 5.20 | 0.87 | 0.72 |
| 5.30 | −0.90 | −0.17 |
| 5.40 | −1.35 | −0.60 |
| 5.50 | −1.18 | −0.75 |
| 5.60 | −1.04 | −0.83 |
| 5.70 | −0.76 | −0.84 |
| 5.80 | −0.47 | −0.81 |
| 5.90 | −0.37 | −0.73 |
| 6.00 | −0.29 | −0.74 |
| 6.10 | 0.06 | −0.50 |
| 6.20 | −0.22 | −0.14 |
| 6.30 | −0.85 | 0.05 |
| 6.40 | −0.93 | 0.26 |
| 6.50 | −0.67 | 0.39 |
| 6.60 | −0.63 | 0.28 |
| 6.70 | −0.86 | 0.13 |
| 6.80 | −1.10 | −0.04 |
| 6.90 | −1.38 | −0.35 |
| 7.00 | −1.38 | −0.62 |
| 7.10 | −1.34 | −0.74 |
| 7.20 | −1.57 | −0.70 |
| 7.30 | −1.21 | −0.28 |
| 7.40 | 0.45 | 0.54 |
| 7.50 | 2.31 | 1.12 |
| 7.60 | 2.51 | 0.91 |
| 7.70 | 0.92 | 0.27 |
| 7.80 | −0.19 | −0.02 |
| 7.90 | 0.28 | 0.13 |
| 8.00 | 1.02 | 0.32 |

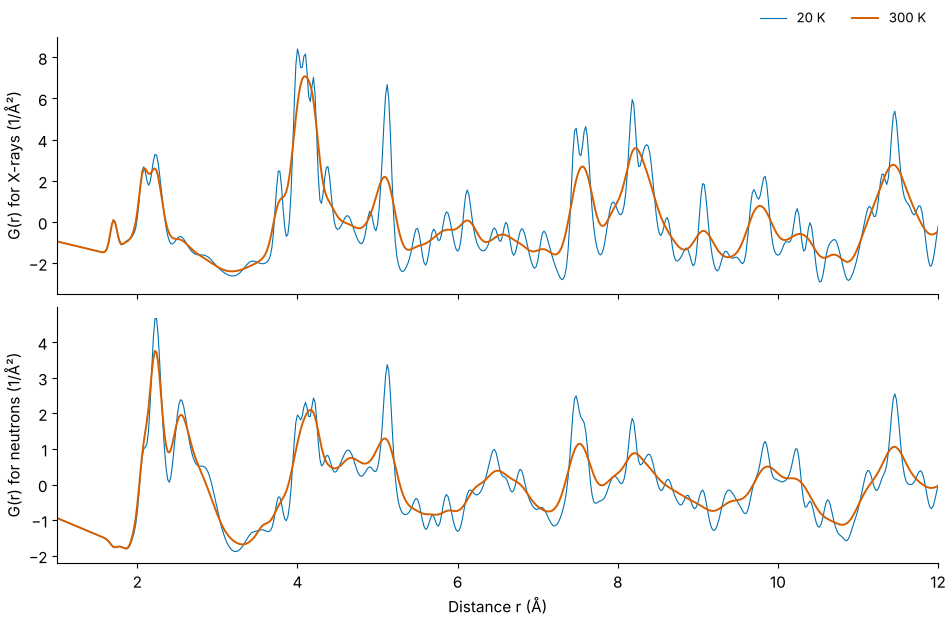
The reduced pair distribution function of S1 at 20 and 300 K, weighted for X-rays and for neutrons. The peaks' widths come from harmonic vibration alone, with no instrument's blur.

### Kinetic energies and isotopes

An atom's kinetic energy K is half of its share of every mode's energy, and its mean force constant is its mass times its mean square angular frequency. K exceeds the classical 3kT/2 by an amount that, when hot, goes as the force constant over the mass, so among one element's sites the stiffest draws the heavy isotopes most. Modes too soft to count elsewhere are given their classical energy here. For a nominal isotope one unit heavier than the element's mean mass m, whether or not it has one, ln β = (K/kT − 3/2)/(m + 1), to first order in the mass. For the first site below at 300 K that is (47.710/25.852 − 1.5)/(19.00 + 1) = 17.28×10⁻³. Between two phases at equilibrium the difference of their 1000 ln β is the vibrational part of the fractionation, per thousand. In the heaviest elements the nucleus's size matters more.

| Element | Atoms | Nearest neighbour (Å) | K at 20 K (meV) | K at 300 K | K at 600 K | Force constant (N/m) | 1000 ln β at 300 K | At 600 K |
| --- | --- | --- | --- | --- | --- | --- | --- | --- |
| F | 1 | 1.832 | 29.532 | 47.710 | 82.315 | 147 | 17.28 | 4.60 |
| F | 1 | 2.077 | 27.828 | 46.867 | 81.848 | 132 | 15.65 | 4.15 |
| F | 1 | 1.702 | 30.776 | 50.076 | 83.857 | 198 | 21.85 | 6.09 |
| F | 1 | 2.282 | 24.575 | 44.506 | 80.518 | 90 | 11.08 | 2.87 |
| F | 1 | 2.112 | 27.198 | 46.141 | 81.429 | 119 | 14.24 | 3.75 |
| F | 1 | 2.093 | 28.834 | 46.956 | 81.849 | 132 | 15.82 | 4.15 |
| F | 1 | 1.956 | 27.285 | 46.069 | 81.366 | 117 | 14.10 | 3.68 |
| F | 1 | 1.699 | 32.349 | 50.591 | 84.129 | 207 | 22.85 | 6.36 |
| F | 1 | 2.069 | 27.946 | 46.711 | 81.747 | 129 | 15.34 | 4.05 |
| F | 1 | 2.227 | 24.786 | 44.755 | 80.657 | 95 | 11.56 | 3.00 |
| F | 1 | 1.732 | 29.923 | 49.442 | 83.447 | 185 | 20.63 | 5.70 |
| F | 1 | 1.861 | 28.399 | 46.797 | 81.781 | 130 | 15.51 | 4.09 |
| F | 1 | 2.153 | 26.630 | 45.801 | 81.236 | 113 | 13.58 | 3.56 |
| F | 1 | 2.080 | 28.618 | 46.613 | 81.664 | 126 | 15.15 | 3.97 |
| F | 1 | 1.928 | 28.396 | 46.762 | 81.753 | 129 | 15.44 | 4.06 |
| F | 1 | 1.696 | 30.932 | 50.295 | 84.002 | 203 | 22.28 | 6.23 |
| F | 1 | 1.835 | 28.701 | 47.329 | 82.095 | 140 | 16.54 | 4.39 |
| F | 1 | 1.741 | 30.110 | 48.798 | 83.013 | 170 | 19.38 | 5.28 |
| F | 1 | 1.913 | 27.936 | 46.638 | 81.692 | 127 | 15.20 | 4.00 |
| F | 1 | 1.694 | 31.603 | 50.480 | 84.103 | 206 | 22.63 | 6.33 |
| F | 1 | 2.079 | 29.080 | 46.832 | 81.781 | 130 | 15.58 | 4.09 |
| F | 1 | 2.043 | 28.423 | 46.946 | 81.879 | 133 | 15.80 | 4.18 |
| F | 1 | 1.888 | 28.153 | 46.793 | 81.781 | 130 | 15.50 | 4.09 |
| F | 1 | 2.043 | 28.138 | 46.751 | 81.772 | 130 | 15.42 | 4.08 |
| F | 1 | 2.071 | 30.633 | 47.927 | 82.383 | 148 | 17.70 | 4.67 |
| F | 1 | 1.702 | 30.720 | 50.161 | 83.913 | 200 | 22.02 | 6.15 |
| F | 1 | 2.076 | 27.262 | 46.544 | 81.663 | 126 | 15.02 | 3.97 |
| F | 1 | 1.727 | 31.774 | 50.076 | 83.786 | 195 | 21.85 | 6.03 |
| F | 1 | 1.701 | 30.738 | 50.144 | 83.903 | 200 | 21.98 | 6.14 |
| F | 1 | 1.962 | 25.682 | 46.934 | 81.959 | 136 | 15.77 | 4.26 |
| F | 1 | 1.694 | 31.653 | 50.572 | 84.161 | 208 | 22.81 | 6.39 |
| F | 1 | 1.879 | 28.842 | 47.337 | 82.095 | 140 | 16.55 | 4.39 |
| V | 1 | 1.694 | 37.846 | 54.020 | 86.106 | 723 | 11.35 | 3.18 |
| V | 1 | 1.694 | 37.990 | 53.903 | 85.995 | 712 | 11.26 | 3.14 |
| V | 1 | 1.701 | 37.420 | 54.170 | 86.224 | 735 | 11.46 | 3.23 |
| Dy | 1 | 2.153 | 12.730 | 40.660 | 78.519 | 250 | 0.45 | 0.11 |
| Dy | 1 | 2.200 | 13.479 | 40.844 | 78.612 | 274 | 0.49 | 0.12 |
| Dy | 1 | 2.202 | 13.692 | 40.852 | 78.615 | 275 | 0.49 | 0.13 |
| Pb | 1 | 2.043 | 14.415 | 41.529 | 78.988 | 477 | 0.51 | 0.13 |
| Pb | 1 | 1.962 | 13.596 | 41.483 | 78.977 | 475 | 0.50 | 0.13 |

## Limits

As a test, six supercells were drawn from the harmonic phonons' own distribution of displacements, with zero-point motion. This is the rms force that the harmonic constants miss in them, as a share of the whole, at the first of 100, 300 and 600 K where it passes 40%. The test's supercell is smaller than the phonons', and has harmonic constants of its own. A large share need not shift an element's mean frequency much.

| T (K) | All atoms of S1 | F | V | Dy | Pb |
| --- | --- | --- | --- | --- | --- |
| 600 | 46% | 49% | 40% | 44% | 43% |

The motion is harmonic, so the peaks are symmetric. These values have no error bar of their own. In S1 46% of the rms force at 600 K isn't harmonic, so its values at that temperature and above are rough. No separate long-range electric term is added to the phonons, so the splitting of longitudinal from transverse optical modes is missing at Γ and rough near it. Neutrons are strongly absorbed by natural Dy, and that absorption is left out.
